# Phonon polaritons: Al3Co2Cu9B2P2Cl36, polymorph F2

The nominal charges in Al3Co2Cu9B2P2Cl36 are Al +3, Co +3, Cu +1, B +3, P +3 and Cl -1.

The state of this polymorph that was run is F2-1.

The modes are from r²SCAN+rVV10 with a Hubbard U of 4.46 eV on Co, and the response to a field from HSE06, in our DFT code. The log of the vibrations tells of the spins and the U.

Light and a polar vibration of the same frequency mix into a phonon polariton. Its wave vector is k = 2πν√ε(ν), where ε(ν) is ε∞ plus each mode's S/(ν₀² − ν²). The strengths S follow from the Born charges and the modes, and are printed in the log of the infrared spectrum.

With ε∞ of 3.021, 2.988 and 3.030 along x, y and z, and without damping, these give the following. A dash marks a negative permittivity, at which no wave travels. Only the diagonal is used, which is approximate in a crystal of this low symmetry.

| cm⁻¹ | ε xx | ε yy | ε zz | k/2π along x, y, z's fields (cm⁻¹) |
| --- | --- | --- | --- | --- |
| 15.4 | 5.96 | 5.54 | 4.70 | 38 36 33 |
| 30.4 | 5.17 | 5.54 | 5.00 | 69 72 68 |
| 45.4 | 7.79 | 8.55 | 5.01 | 127 133 102 |
| 60.4 | 22288.99 | 8066.07 | 1429.83 | 9017 5425 2284 |
| 75.4 | 1.53 | 2.92 | 6.08 | 93 129 186 |
| 90.4 | 2.93 | 3.24 | 2.46 | 155 163 142 |
| 105.4 | -25.87 | 5.34 | 3.81 | – 244 206 |
| 120.4 | 3.81 | 5.29 | 4.00 | 235 277 241 |
| 135.4 | 2.40 | 4.47 | 3.69 | 210 286 260 |
| 150.4 | 3.64 | 3.77 | 4.48 | 287 292 318 |
| 165.4 | 8.44 | 7.41 | 4.29 | 481 450 342 |
| 180.4 | -3.93 | 3.11 | 3.87 | – 318 355 |
| 195.4 | -0.04 | 3.31 | 4.98 | – 356 436 |
| 210.4 | 1.85 | 3.03 | 3.21 | 286 366 377 |
| 225.4 | 3.47 | 3.91 | 2.70 | 420 446 370 |
| 240.4 | 445.07 | 46.21 | -0.55 | 5072 1634 – |
| 255.4 | 3.28 | 1.78 | 1.28 | 462 341 289 |
| 270.4 | 2.96 | 3.31 | 3.08 | 465 492 474 |
| 285.4 | -22.20 | -52.49 | -26.45 | – – – |
| 300.4 | 4.42 | 3.13 | 2.40 | 632 532 466 |
| 315.4 | 3.42 | 4.14 | 3.73 | 583 642 609 |
| 330.4 | 3.02 | 2.41 | 3.79 | 574 513 643 |
| 345.4 | 3.40 | 4.70 | 8.00 | 637 749 977 |
| 360.4 | 3.35 | 3.04 | 2.58 | 659 628 579 |
| 375.4 | 3.56 | 3.36 | 3.15 | 708 688 666 |
| 390.4 | 3.89 | 3.64 | 3.11 | 770 745 689 |
| 405.4 | 3.94 | 3.68 | 3.34 | 805 778 741 |
| 420.4 | 4.46 | 4.10 | 3.62 | 888 851 799 |
| 435.4 | 6.25 | 5.23 | 4.12 | 1089 996 884 |
| 450.4 | 4.24 | 3.81 | 4.77 | 927 880 983 |
| 465.4 | -4.71 | 2.80 | 13.07 | – 779 1683 |
| 480.4 | 4.97 | 12.29 | 6.27 | 1071 1684 1203 |
| 495.4 | 3.43 | -0.51 | 0.83 | 917 – 451 |
| 510.4 | -1.01 | 1.89 | 1.61 | – 702 647 |
| 525.4 | 2.11 | 3.17 | 3.79 | 763 935 1023 |
| 540.4 | 2.70 | 1.79 | 0.78 | 887 722 478 |
| 555.4 | 4.80 | 2.46 | 4.29 | 1217 870 1150 |
| 570.4 | 2.18 | 2.57 | 1.70 | 841 914 744 |
| 585.4 | 2.68 | 2.76 | 2.26 | 958 973 880 |
| 600.4 | 2.97 | 2.95 | 2.54 | 1035 1032 957 |
| 615.4 | 3.34 | 3.26 | 2.82 | 1125 1112 1034 |
| 630.4 | 4.28 | 5.30 | 3.47 | 1304 1451 1174 |
| 645.4 | 22.87 | 0.94 | -2.45 | 3087 626 – |
| 660.4 | 1.23 | 2.51 | 1.96 | 733 1047 924 |
| 675.4 | 2.10 | 2.83 | 2.29 | 979 1135 1023 |
| 690.4 | 2.53 | 3.19 | 2.44 | 1097 1233 1079 |
| 705.4 | 5.89 | 8.88 | 2.54 | 1712 2102 1123 |
| 720.4 | 2.16 | 2.30 | 2.59 | 1059 1092 1160 |
| 735.4 | 2.42 | 2.75 | 2.65 | 1144 1219 1197 |
| 750.4 | 2.54 | 3.15 | 2.70 | 1197 1331 1233 |
| 765.4 | 2.67 | 6.11 | 2.84 | 1251 1891 1289 |
| 780.4 | 2.69 | 1.86 | 2.72 | 1279 1064 1288 |
| 795.4 | 2.80 | 2.43 | 2.79 | 1331 1240 1328 |
| 810.4 | 3.07 | 2.80 | 2.91 | 1420 1356 1382 |
| 825.4 | 1.60 | 1.61 | 2.31 | 1044 1049 1255 |
| 840.4 | 2.48 | 2.40 | 2.68 | 1323 1301 1376 |
| 855.4 | 2.60 | 2.53 | 2.74 | 1380 1360 1415 |
| 870.4 | 2.66 | 2.59 | 2.77 | 1419 1402 1448 |
| 885.4 | 2.70 | 2.64 | 2.79 | 1454 1438 1478 |
| 900.4 | 2.72 | 2.67 | 2.80 | 1486 1472 1508 |
| 915.4 | 2.75 | 2.70 | 2.82 | 1517 1503 1536 |
| 930.4 | 2.76 | 2.72 | 2.83 | 1547 1534 1565 |
| 945.4 | 2.78 | 2.74 | 2.84 | 1576 1564 1593 |
| 960.4 | 2.79 | 2.75 | 2.85 | 1605 1593 1621 |
| 975.4 | 2.81 | 2.77 | 2.86 | 1634 1622 1648 |
| 990.4 | 2.82 | 2.78 | 2.86 | 1662 1651 1676 |
| 1005.4 | 2.83 | 2.79 | 2.87 | 1690 1679 1704 |
| 1020.4 | 2.83 | 2.80 | 2.88 | 1718 1707 1731 |

Where some of the whole tensor's principal values are negative and others positive the crystal is hyperbolic, and guides light on cones. These are the ranges over which the number of negative values stays the same, leaving out those narrower than 3 cm⁻¹:

| From (cm⁻¹) | To (cm⁻¹) | Signs |
| --- | --- | --- |
| 443 | 448 | one principal value negative |
| 464 | 467 | one principal value negative |
| 474 | 479 | one principal value negative |
| 487 | 491 | one principal value negative |
| 493 | 497 | one principal value negative |
| 507 | 513 | one principal value negative |
| 535 | 539 | one principal value negative |
| 559 | 565 | one principal value negative |
| 647 | 655 | one principal value negative |
| 707 | 711 | one principal value negative |
| 768 | 772 | one principal value negative |
| 821 | 825 | one principal value negative |

A flat face binds a surface polariton near where ε rises through −1, and a small sphere resonates where it rises through −2. Taking each axis as if it were isotropic, and leaving out crossings that lie within 1 cm⁻¹ of a mode with strength along that axis:

| Axis | ε = −1 (cm⁻¹) | ε = −2 (cm⁻¹) |
| --- | --- | --- |
| x | 107, 289, 445, 468, 510, 560, 652, 708, 823 | 289, 445, 467, 510, 560, 651, 708 |
| y | 48, 327, 445, 464, 477, 482, 495, 533, 636, 709, 771, 822 | 326, 444, 464, 477, 482, 494, 532, 636, 708, 771 |
| z | 217, 251, 348, 470, 538, 561, 642 | 251, 348, 469, 537, 560, 642 |

With a break of under 0.5 cm⁻¹ taken as none, the widest band in which ε is under −1 is 461.4–468.2 cm⁻¹ along x, 491.0–494.7 cm⁻¹ along y and 487.2–491.8 cm⁻¹ along z. Such a band can end within 1 cm⁻¹ of a mode, and so at a crossing that the table leaves out.

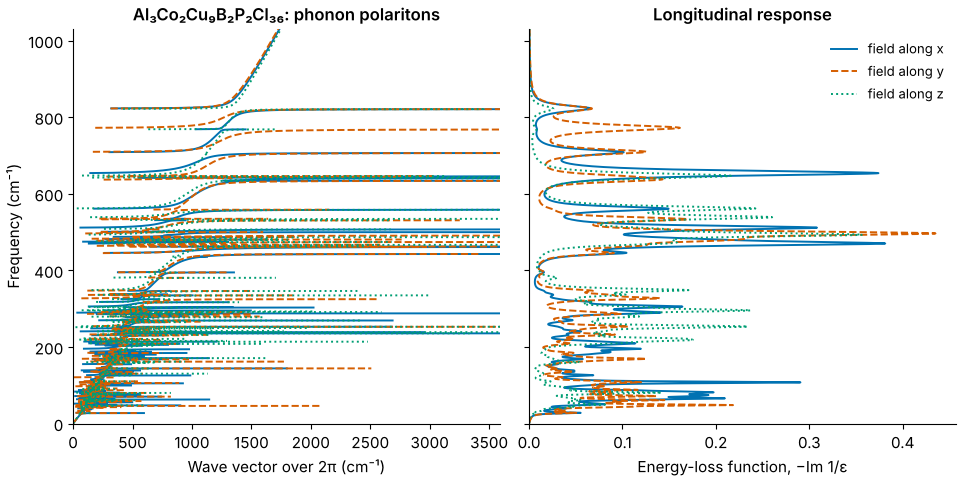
Left: the dispersion of light in polymorph F2 of Al3Co2Cu9B2P2Cl36, without damping, for a field along each Cartesian axis. No wave travels where a curve is missing. Right: the energy-loss function with the assumed widths, which peaks at the longitudinal frequencies.

The widest ranges over which it is hyperbolic without a break, on a grid with steps of 0.17 cm⁻¹, are 644–655, 461–471 and 487–497 cm⁻¹.
